# Absorption with the atoms in motion: BaSrHgPbO4, polymorph F1

The nominal charges in BaSrHgPbO4 are Ba +2, Sr +2, Hg +2, Pb +2 and O -2.

## Absorption with the atoms in motion, of BaSrHgPbO4 in polymorph F1

Structure: F1-1 (Cm), 8 atoms, which stands for 99% of the polymorph's weight at 300 K; these results are for that ordering alone

Displacing a supercell's atoms lets light drive transitions that the static crystal forbids, by momentum or by symmetry, and it shifts and smears the allowed ones. So the independent-particle spectrum of the main supercell of 64 atoms, from the calculation of the gap against temperature, is compared at rest and as displaced for 300 K. Each is VASP's, in r²SCAN+rVV10 at the held density, on a 3×3×3 mesh of 14 distinct wave vectors, with Gaussians of 0.1 eV. It is used up to 6.70 eV, within which the empty bands cover every transition. The density comes from one wave vector and the mesh need not have the crystal's symmetry, so directions that should be alike can differ a little.

### At rest

The least gap on the mesh is 2.6981 eV. VASP printed these diagonal components:

```
  frequency dependent IMAGINARY DIELECTRIC FUNCTION (independent particle, no local field effects) density-density
     E(ev)      X         Y         Z
    2.000000    0.000000    0.000000    0.000000
    2.100000    0.000000    0.000000    0.000000
    2.200000    0.000000    0.000000    0.000000
    2.300000    0.000000    0.000000    0.000000
    2.400000    0.000000    0.000000    0.000000
    2.500000    0.000023    0.000001    0.000004
    2.600000    0.005118    0.000125    0.000776
    2.700000    0.178272    0.004773    0.026450
    2.800000    1.133765    0.033076    0.167357
    2.900000    1.669014    0.049896    0.237909
    3.000000    1.404724    0.091938    0.188469
    3.100000    2.501366    0.312705    0.402744
    3.200000    2.766438    1.161068    0.631340
    3.300000    2.345944    2.027720    0.955952
    3.400000    2.265193    2.865997    1.811752
    3.500000    2.029628    3.625846    1.867649
    3.600000    1.461319    2.043444    1.386071
    3.700000    1.200767    1.154644    1.109692
    3.800000    1.236672    1.503726    1.313240
    3.900000    2.029516    2.826420    2.232902
    4.000000    2.434500    3.700474    2.772206
    4.100000    2.401452    4.800897    2.837927
    4.200000    2.363744    6.113958    3.083131
    4.300000    2.760860    6.180721    3.051103
    4.400000    2.882219    5.166186    2.742961
    4.500000    2.698155    4.030376    3.238534
    4.600000    2.843783    4.403076    4.775114
    4.700000    2.772444    4.609031    5.670619
    4.800000    2.912045    4.717047    6.655874
    4.900000    3.687018    5.534804    7.566140
    5.000000    3.615122    5.412626    8.993175
    5.100000    2.768985    4.746925    8.300718
    5.200000    2.777798    4.817184    9.015627
    5.300000    2.787767    4.847137    9.481034
    5.400000    3.074696    4.627143    8.684991
    5.500000    3.759094    4.277480    8.691118
    5.600000    3.995498    4.067577    9.295820
    5.700000    3.953312    3.542442    9.245856
    5.800000    3.738651    3.672173    9.579029
    5.900000    3.667164    4.434749    8.418693
    6.000000    3.889464    4.229889    6.890206
    6.100000    3.945326    3.744916    6.985767
    6.200000    3.699027    3.768611    6.945544
    6.300000    3.602689    4.497475    6.396946
    6.400000    4.462551    5.372939    6.699097
    6.500000    4.984591    5.341068    6.125354
    6.600000    3.754092    4.419115    5.004911
```

### At 300 K, pattern 1, forward

The least gap on the mesh is 2.4779 eV. VASP printed these diagonal components:

```
  frequency dependent IMAGINARY DIELECTRIC FUNCTION (independent particle, no local field effects) density-density
     E(ev)      X         Y         Z
    2.000000    0.000000    0.000000    0.000000
    2.100000    0.000000    0.000000    0.000000
    2.200000    0.000009    0.000001    0.000003
    2.300000    0.002153    0.000129    0.000609
    2.400000    0.077757    0.004904    0.019686
    2.500000    0.442277    0.038483    0.110419
    2.600000    0.585973    0.100859    0.218192
    2.700000    0.771887    0.189352    0.364491
    2.800000    1.352261    0.328869    0.445095
    2.900000    1.761753    0.510739    0.479005
    3.000000    1.879132    0.887787    0.502659
    3.100000    2.126058    1.481402    0.607150
    3.200000    2.412614    1.963943    0.760915
    3.300000    2.316540    2.176035    0.977198
    3.400000    1.835210    2.111563    1.136310
    3.500000    1.711462    2.065066    1.254513
    3.600000    1.757108    2.073583    1.393847
    3.700000    1.693312    2.214932    1.613686
    3.800000    1.881842    2.751876    1.979589
    3.900000    1.950165    3.462875    2.248453
    4.000000    2.055321    4.133046    2.416586
    4.100000    2.319967    4.519371    2.700003
    4.200000    2.485713    4.525485    2.851829
    4.300000    2.622002    4.838431    3.137840
    4.400000    2.836125    5.084578    3.580941
    4.500000    2.860896    4.773121    4.134160
    4.600000    2.774516    4.858997    5.101883
    4.700000    2.947123    5.259252    6.389272
    4.800000    3.245983    5.165255    7.046740
    4.900000    3.425376    5.010840    6.818758
    5.000000    3.509569    5.039976    6.815614
    5.100000    3.626057    4.986942    7.339244
    5.200000    3.634624    4.691574    7.673991
    5.300000    3.531528    4.388144    8.050948
    5.400000    3.577851    4.233637    8.657390
    5.500000    3.786744    4.074463    8.637646
    5.600000    3.788543    3.862617    8.024015
    5.700000    3.817989    3.747822    7.479814
    5.800000    3.835726    3.790113    7.466447
    5.900000    3.787080    3.913497    7.675434
    6.000000    3.708851    3.984338    7.639268
    6.100000    3.668621    4.056128    7.180707
    6.200000    3.758752    4.221727    6.826035
    6.300000    3.845373    4.447645    6.360650
    6.400000    3.768983    4.460361    5.996517
    6.500000    3.666431    4.279992    5.889102
    6.600000    3.563276    4.128763    5.824869
```

### At 300 K, pattern 1, reversed

The least gap on the mesh is 2.3082 eV. VASP printed these diagonal components:

```
  frequency dependent IMAGINARY DIELECTRIC FUNCTION (independent particle, no local field effects) density-density
     E(ev)      X         Y         Z
    2.000000    0.000001    0.000000    0.000000
    2.100000    0.000266    0.000046    0.000059
    2.200000    0.008404    0.001798    0.002730
    2.300000    0.047857    0.014541    0.025111
    2.400000    0.109166    0.046064    0.088284
    2.500000    0.373691    0.100338    0.240157
    2.600000    0.960675    0.139348    0.395301
    2.700000    1.297750    0.210724    0.471554
    2.800000    1.319230    0.330530    0.603140
    2.900000    1.258153    0.477292    0.815762
    3.000000    1.442112    0.774177    1.100753
    3.100000    1.654834    0.947188    1.011896
    3.200000    2.093141    1.168693    1.091753
    3.300000    2.312875    1.603315    1.510506
    3.400000    2.040953    2.188343    1.655626
    3.500000    1.975096    2.785269    1.703230
    3.600000    2.038192    3.108292    1.911933
    3.700000    2.165751    2.998159    2.089825
    3.800000    2.115690    2.917504    2.168510
    3.900000    2.244491    3.227304    2.410515
    4.000000    2.503514    3.758528    2.580401
    4.100000    2.656950    4.289433    2.894552
    4.200000    2.724177    4.953586    3.479511
    4.300000    2.774504    5.258902    4.282593
    4.400000    2.905176    5.306394    5.236638
    4.500000    2.825802    4.948089    5.852739
    4.600000    2.709292    4.794053    6.483907
    4.700000    2.793707    4.747199    7.336451
    4.800000    2.988910    4.817303    8.312789
    4.900000    3.076214    4.895715    8.398656
    5.000000    3.134040    4.999549    8.525545
    5.100000    3.248742    4.838781    8.741286
    5.200000    3.279654    4.728342    8.979529
    5.300000    3.341230    4.544700    9.601175
    5.400000    3.464277    4.422379    9.580829
    5.500000    3.617178    4.360861    9.227364
    5.600000    3.732152    4.181852    9.246150
    5.700000    3.727410    3.936153    8.783061
    5.800000    3.821987    3.835155    7.978013
    5.900000    3.922688    3.903954    7.516075
    6.000000    3.919769    4.025758    7.352722
    6.100000    3.926391    4.144853    7.051428
    6.200000    3.904891    4.576162    6.223034
    6.300000    3.839423    4.902127    5.729376
    6.400000    3.940030    4.731881    5.706799
    6.500000    3.841815    4.591947    5.608451
    6.600000    3.662058    4.537893    5.307804
```

### At 300 K, pattern 2, forward

The least gap on the mesh is 2.5492 eV. VASP printed these diagonal components:

```
  frequency dependent IMAGINARY DIELECTRIC FUNCTION (independent particle, no local field effects) density-density
     E(ev)      X         Y         Z
    2.000000    0.000000    0.000000    0.000000
    2.100000    0.000000    0.000000    0.000000
    2.200000    0.000000    0.000000    0.000000
    2.300000    0.000013    0.000001    0.000008
    2.400000    0.001633    0.000140    0.000874
    2.500000    0.052079    0.002572    0.019746
    2.600000    0.441630    0.016401    0.117865
    2.700000    1.030445    0.056620    0.221377
    2.800000    1.193153    0.134886    0.267317
    2.900000    1.482930    0.235897    0.362696
    3.000000    1.802575    0.352850    0.549778
    3.100000    1.986565    0.610139    0.818932
    3.200000    1.895398    1.207501    1.072719
    3.300000    1.760672    2.015105    1.235050
    3.400000    1.872305    2.637436    1.363979
    3.500000    1.904514    2.917953    1.679693
    3.600000    1.878589    2.914135    2.251575
    3.700000    1.905640    2.816286    2.406769
    3.800000    2.123458    2.665534    2.454692
    3.900000    2.373258    2.894056    2.580111
    4.000000    2.557394    3.386130    2.757584
    4.100000    2.742701    3.973294    2.853215
    4.200000    2.994571    4.643169    3.081735
    4.300000    3.158976    5.213325    3.687491
    4.400000    3.017939    5.427992    4.474562
    4.500000    2.832667    5.219803    5.465348
    4.600000    2.873450    5.021716    6.245298
    4.700000    2.839725    5.230475    6.538171
    4.800000    3.049967    5.573830    6.618093
    4.900000    3.396120    5.839641    7.008804
    5.000000    3.552553    5.727042    7.814472
    5.100000    3.570955    5.383092    8.824910
    5.200000    3.531541    5.028114    9.313729
    5.300000    3.535339    4.773154    9.570927
    5.400000    3.780024    4.576794    9.620236
    5.500000    4.002971    4.272017    9.246165
    5.600000    4.135164    3.966853    8.846107
    5.700000    3.985320    3.738968    8.305215
    5.800000    3.845589    3.689952    8.000434
    5.900000    3.713346    3.770271    7.659129
    6.000000    3.526383    3.974427    7.112432
    6.100000    3.520961    4.019878    6.962703
    6.200000    3.562381    4.211784    6.744536
    6.300000    3.592634    4.493809    6.094664
    6.400000    3.647236    4.523290    5.534724
    6.500000    3.741395    4.525223    5.268527
    6.600000    3.722976    4.264461    5.159841
```

### At 300 K, pattern 2, reversed

The least gap on the mesh is 2.3494 eV. VASP printed these diagonal components:

```
  frequency dependent IMAGINARY DIELECTRIC FUNCTION (independent particle, no local field effects) density-density
     E(ev)      X         Y         Z
    2.000000    0.000000    0.000000    0.000000
    2.100000    0.000022    0.000002    0.000004
    2.200000    0.001958    0.000192    0.000365
    2.300000    0.034221    0.004276    0.008741
    2.400000    0.182637    0.033139    0.073547
    2.500000    0.471150    0.105991    0.214180
    2.600000    0.865339    0.218295    0.291703
    2.700000    1.245724    0.366985    0.319562
    2.800000    1.770345    0.604680    0.487644
    2.900000    2.113857    1.013716    0.615365
    3.000000    2.122669    1.295044    0.820313
    3.100000    2.340914    1.599376    1.032787
    3.200000    2.474896    2.225350    1.219084
    3.300000    2.123401    2.310245    1.202101
    3.400000    1.608691    1.791886    1.115797
    3.500000    1.427939    1.617244    1.132378
    3.600000    1.320038    1.634255    1.393247
    3.700000    1.544840    1.996971    1.788049
    3.800000    1.983256    2.778565    2.214447
    3.900000    2.346908    3.884056    2.531558
    4.000000    2.592838    4.745830    2.647485
    4.100000    2.707790    5.464102    2.824396
    4.200000    2.607530    5.687207    2.907753
    4.300000    2.494088    5.031375    2.964331
    4.400000    2.641473    4.393909    3.646192
    4.500000    2.795134    4.230051    5.056930
    4.600000    2.868627    4.030897    6.311905
    4.700000    2.995094    3.983770    6.788726
    4.800000    3.074151    4.193927    7.402305
    4.900000    2.900788    4.260428    8.342600
    5.000000    2.786677    4.296742    8.590296
    5.100000    2.712703    4.470979    8.734242
    5.200000    2.760313    4.457246    9.037146
    5.300000    3.027638    4.553265    9.042992
    5.400000    3.318426    4.520123    8.787948
    5.500000    3.768194    4.324122    9.077933
    5.600000    4.082026    4.112885    9.404275
    5.700000    4.014603    3.885088    9.035157
    5.800000    3.926707    3.825153    8.541182
    5.900000    3.866539    3.940466    7.806848
    6.000000    4.042296    4.011162    7.229958
    6.100000    4.184810    4.004848    6.576524
    6.200000    4.234606    4.391493    5.930099
    6.300000    4.272629    5.043351    5.594697
    6.400000    4.097525    5.294358    5.341544
    6.500000    3.907912    5.264044    5.208968
    6.600000    3.748332    5.144447    5.086524
```

### The onset and the weight

VASP's data file has the same curves more finely. Averaged over the three directions, over steps of 0.02 eV, and over each pair of arrangements, they are:

```
E (eV), at rest, pattern 1, pattern 2
2.10 0.0000 0.0001 0.0000
2.12 0.0000 0.0001 0.0000
2.14 0.0000 0.0003 0.0000
2.16 0.0000 0.0007 0.0001
2.18 0.0000 0.0012 0.0002
2.20 0.0000 0.0022 0.0004
2.22 0.0000 0.0036 0.0009
2.24 0.0000 0.0056 0.0016
2.26 0.0000 0.0081 0.0029
2.28 0.0000 0.0113 0.0049
2.30 0.0000 0.0151 0.0080
2.32 0.0000 0.0197 0.0123
2.34 0.0000 0.0254 0.0184
2.36 0.0000 0.0329 0.0263
2.38 0.0000 0.0434 0.0365
2.40 0.0000 0.0580 0.0488
2.42 0.0000 0.0781 0.0633
2.44 0.0000 0.1046 0.0800
2.46 0.0000 0.1375 0.0988
2.48 0.0000 0.1759 0.1202
2.50 0.0000 0.2176 0.1445
2.52 0.0000 0.2599 0.1726
2.54 0.0001 0.3004 0.2049
2.56 0.0003 0.3373 0.2416
2.58 0.0008 0.3702 0.2821
2.60 0.0021 0.4000 0.3253
2.62 0.0049 0.4281 0.3697
2.64 0.0106 0.4562 0.4141
2.66 0.0214 0.4856 0.4574
2.68 0.0403 0.5172 0.4994
2.70 0.0708 0.5511 0.5401
2.72 0.1162 0.5870 0.5800
2.74 0.1786 0.6241 0.6197
2.76 0.2575 0.6611 0.6598
2.78 0.3487 0.6966 0.7007
2.80 0.4444 0.7297 0.7431
2.82 0.5339 0.7601 0.7874
2.84 0.6059 0.7888 0.8333
2.86 0.6513 0.8176 0.8800
2.88 0.6656 0.8489 0.9263
2.90 0.6510 0.8841 0.9706
2.92 0.6161 0.9236 1.0119
2.94 0.5749 0.9664 1.0501
2.96 0.5437 1.0108 1.0860
2.98 0.5369 1.0549 1.1212
3.00 0.5640 1.0977 1.1574
3.02 0.6273 1.1389 1.1964
3.04 0.7211 1.1792 1.2396
3.06 0.8345 1.2196 1.2878
3.08 0.9549 1.2612 1.3409
3.10 1.0716 1.3050 1.3983
3.12 1.1790 1.3520 1.4586
3.14 1.2758 1.4032 1.5195
3.16 1.3638 1.4590 1.5788
3.18 1.4449 1.5191 1.6338
3.20 1.5191 1.5818 1.6819
3.22 1.5848 1.6441 1.7212
3.24 1.6405 1.7021 1.7502
3.26 1.6872 1.7518 1.7683
3.28 1.7300 1.7900 1.7758
3.30 1.7775 1.8153 1.7740
3.32 1.8400 1.8285 1.7655
3.34 1.9260 1.8322 1.7538
3.36 2.0382 1.8306 1.7424
3.38 2.1718 1.8280 1.7345
3.40 2.3137 1.8284 1.7320
3.42 2.4450 1.8342 1.7351
3.44 2.5448 1.8466 1.7427
3.46 2.5944 1.8651 1.7533
3.48 2.5817 1.8887 1.7658
3.50 2.5040 1.9159 1.7801
3.52 2.3689 1.9448 1.7968
3.54 2.1931 1.9736 1.8170
3.56 1.9981 2.0009 1.8410
3.58 1.8056 2.0255 1.8686
3.60 1.6320 2.0470 1.8987
3.62 1.4859 2.0654 1.9303
3.64 1.3685 2.0817 1.9629
3.66 1.2766 2.0969 1.9973
3.68 1.2065 2.1123 2.0347
3.70 1.1564 2.1295 2.0768
3.72 1.1281 2.1504 2.1245
3.74 1.1270 2.1770 2.1780
3.76 1.1603 2.2110 2.2371
3.78 1.2347 2.2531 2.3013
3.80 1.3540 2.3029 2.3703
3.82 1.5163 2.3585 2.4440
3.84 1.7134 2.4171 2.5220
3.86 1.9311 2.4762 2.6033
3.88 2.1525 2.5340 2.6862
3.90 2.3613 2.5907 2.7681
3.92 2.5448 2.6477 2.8468
3.94 2.6959 2.7071 2.9207
3.96 2.8132 2.7705 2.9892
3.98 2.9011 2.8379 3.0532
4.00 2.9685 2.9079 3.1145
4.02 3.0266 2.9781 3.1752
4.04 3.0870 3.0462 3.2369
4.06 3.1585 3.1109 3.3003
4.08 3.2456 3.1719 3.3645
4.10 3.3474 3.2299 3.4273
4.12 3.4584 3.2860 3.4863
4.14 3.5713 3.3409 3.5390
4.16 3.6783 3.3953 3.5842
4.18 3.7733 3.4493 3.6220
4.20 3.8525 3.5034 3.6533
4.22 3.9146 3.5588 3.6795
4.24 3.9599 3.6167 3.7019
4.26 3.9891 3.6788 3.7216
4.28 4.0019 3.7464 3.7399
4.30 3.9962 3.8193 3.7584
4.32 3.9679 3.8959 3.7796
4.34 3.9131 3.9726 3.8060
4.36 3.8299 4.0449 3.8400
4.38 3.7214 4.1078 3.8828
4.40 3.5971 4.1573 3.9341
4.42 3.4726 4.1916 3.9930
4.44 3.3673 4.2116 4.0575
4.46 3.2998 4.2210 4.1258
4.48 3.2842 4.2258 4.1961
4.50 3.3257 4.2330 4.2665
4.52 3.4197 4.2492 4.3353
4.54 3.5531 4.2787 4.4003
4.56 3.7074 4.3235 4.4598
4.58 3.8637 4.3828 4.5126
4.60 4.0057 4.4544 4.5582
4.62 4.1232 4.5354 4.5974
4.64 4.2119 4.6236 4.6318
4.66 4.2738 4.7172 4.6636
4.68 4.3165 4.8142 4.6954
4.70 4.3510 4.9120 4.7296
4.72 4.3902 5.0065 4.7685
4.74 4.4457 5.0929 4.8134
4.76 4.5253 5.1663 4.8650
4.78 4.6317 5.2231 4.9228
4.80 4.7629 5.2617 4.9856
4.82 4.9135 5.2830 5.0513
4.84 5.0777 5.2899 5.1173
4.86 5.2495 5.2869 5.1808
4.88 5.4240 5.2790 5.2393
4.90 5.5953 5.2712 5.2909
4.92 5.7553 5.2679 5.3351
4.94 5.8916 5.2723 5.3724
4.96 5.9884 5.2859 5.4043
4.98 6.0293 5.3084 5.4333
5.00 6.0026 5.3376 5.4614
5.02 5.9074 5.3700 5.4903
5.04 5.7571 5.4016 5.5209
5.06 5.5786 5.4287 5.5530
5.08 5.4070 5.4493 5.5853
5.10 5.2764 5.4632 5.6159
5.12 5.2114 5.4718 5.6422
5.14 5.2204 5.4775 5.6624
5.16 5.2941 5.4827 5.6758
5.18 5.4093 5.4893 5.6834
5.20 5.5357 5.4981 5.6880
5.22 5.6455 5.5094 5.6932
5.24 5.7193 5.5231 5.7018
5.26 5.7501 5.5390 5.7151
5.28 5.7416 5.5569 5.7323
5.30 5.7043 5.5763 5.7504
5.32 5.6514 5.5963 5.7658
5.34 5.5941 5.6156 5.7755
5.36 5.5405 5.6329 5.7781
5.38 5.4958 5.6467 5.7745
5.40 5.4632 5.6557 5.7673
5.42 5.4455 5.6589 5.7602
5.44 5.4461 5.6561 5.7569
5.46 5.4680 5.6477 5.7595
5.48 5.5125 5.6344 5.7685
5.50 5.5766 5.6172 5.7819
5.52 5.6515 5.5966 5.7959
5.54 5.7234 5.5725 5.8049
5.56 5.7764 5.5441 5.8035
5.58 5.7983 5.5108 5.7880
5.60 5.7844 5.4723 5.7570
5.62 5.7405 5.4292 5.7124
5.64 5.6817 5.3832 5.6587
5.66 5.6265 5.3365 5.6014
5.68 5.5908 5.2911 5.5455
5.70 5.5821 5.2490 5.4944
5.72 5.5972 5.2114 5.4495
5.74 5.6249 5.1794 5.4100
5.76 5.6512 5.1535 5.3740
5.78 5.6651 5.1343 5.3395
5.80 5.6624 5.1216 5.3048
5.82 5.6454 5.1149 5.2690
5.84 5.6198 5.1129 5.2323
5.86 5.5896 5.1140 5.1956
5.88 5.5536 5.1168 5.1599
5.90 5.5056 5.1197 5.1262
5.92 5.4377 5.1219 5.0948
5.94 5.3457 5.1224 5.0653
5.96 5.2337 5.1202 5.0371
5.98 5.1142 5.1146 5.0096
6.00 5.0049 5.1049 4.9829
6.02 4.9217 5.0908 4.9573
6.04 4.8736 5.0727 4.9336
6.06 4.8596 5.0515 4.9125
6.08 4.8705 5.0284 4.8941
6.10 4.8917 5.0047 4.8784
6.12 4.9089 4.9821 4.8654
6.14 4.9109 4.9618 4.8551
6.16 4.8922 4.9445 4.8482
6.18 4.8541 4.9303 4.8451
6.20 4.8045 4.9185 4.8460
6.22 4.7564 4.9077 4.8500
6.24 4.7250 4.8966 4.8549
6.26 4.7236 4.8841 4.8581
6.28 4.7598 4.8698 4.8565
6.30 4.8345 4.8540 4.8482
6.32 4.9426 4.8373 4.8326
6.34 5.0755 4.8201 4.8112
6.36 5.2225 4.8028 4.7866
6.38 5.3719 4.7853 4.7621
6.40 5.5098 4.7674 4.7400
6.42 5.6194 4.7480 4.7211
6.44 5.6828 4.7266 4.7048
6.46 5.6845 4.7024 4.6891
6.48 5.6162 4.6754 4.6721
6.50 5.4802 4.6462 4.6525
6.52 5.2892 4.6157 4.6298
6.54 5.0636 4.5852 4.6045
6.56 4.8264 4.5559 4.5774
6.58 4.5981 4.5287 4.5493
6.60 4.3950 4.5043 4.5211
6.62 4.2281 4.4830 4.4938
6.64 4.1041 4.4652 4.4686
6.66 4.0258 4.4510 4.4474
```

Each is summed from zero, a row standing for 0.01 eV on either side, and the table gives the photon energy by which the area reaches each value. Areas are used since the mesh leaves spikes in the curve itself.

| Area under ε₂ from zero (eV) | Reached at rest by (eV) | At 300 K, pattern 1 (eV) | At 300 K, pattern 2 (eV) | Shift (meV) |
| --- | --- | --- | --- | --- |
| 0.01 | 2.754 | 2.463 | 2.486 | −279 ± 12 |
| 0.03 | 2.810 | 2.550 | 2.585 | −243 ± 18 |
| 0.1 | 2.923 | 2.708 | 2.738 | −200 ± 15 |
| 0.3 | 3.163 | 2.963 | 2.970 | −196 ± 4 |
| 1 | 3.512 | 3.423 | 3.420 | −91 ± 2 |
| 3 | 4.310 | 4.219 | 4.206 | −97 ± 6 |

The area in each window, in eV, shows how the motion changes the absorption there.

| Window (eV) | At rest | At 300 K |
| --- | --- | --- |
| 2.0 to 2.5 | 0.0000 | 0.0143 ± 0.0024 |
| 2.5 to 3.0 | 0.1432 | 0.3225 ± 0.0001 |
| 3.0 to 3.5 | 0.8280 | 0.8053 ± 0.0011 |
| 3.5 to 4.0 | 0.9172 | 1.1504 ± 0.0039 |
| 4.0 to 4.5 | 1.7932 | 1.8383 ± 0.0076 |
| 4.5 to 5.0 | 2.3434 | 2.4560 ± 0.0114 |
| 5.0 to 5.5 | 2.7713 | 2.8070 ± 0.0378 |
| 5.5 to 6.0 | 2.7898 | 2.6702 ± 0.0381 |
| 6.0 to 6.5 | 2.5311 | 2.4278 ± 0.0150 |

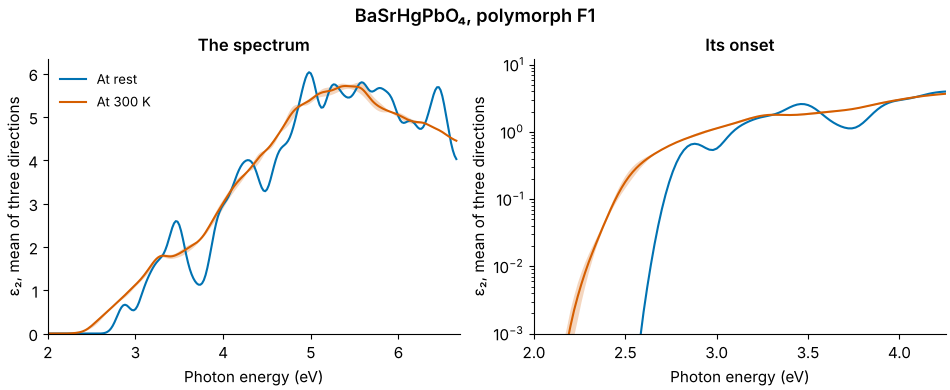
The imaginary part of the permittivity in a supercell of 64 atoms, at rest and displaced as at 300 K, on a linear and a logarithmic scale. The shading spans the two pairs of arrangements. Both curves have the same Gaussian smearing of 0.1 eV.

### Limits

The mesh's least gap at rest is 2.70 eV, against 2.63 eV at the wave vectors where the gap's shift is followed. A mesh this coarse can leave false peaks in either curve, and no finer one was tried.

The smallest areas can follow the smearing's tail and each arrangement's outermost levels, whose least gaps on the mesh are 2.48, 2.31, 2.55 and 2.35 eV. Those depend on the supercell's size, so these shifts aren't the gap's.

Electrons and holes don't interact, the gap is that of r²SCAN+rVV10, and spin–orbit coupling, thermal expansion and polar waves longer than the supercell are left out.

The bars are half the difference between two pairs of arrangements, and at least one in the last digit. They cover sampling alone, and two pairs can agree by chance.

The displacements are those of PET-MAD's harmonic phonons, and DFT's restoring work on them is 1.03 times the harmonic one.

### Wall time and hardware

VASP, r²SCAN+rVV10, self-consistent density and optical spectrum of a supercell of 64 atoms: a median of 47 min of wall time each (19 to 64 over 5 runs, to the nearest minute), on 60 virtual x86-64 CPUs of shared hosts, with one rank on each or on every other one
